# Optical properties: MgTiH2N, polymorph S1

The nominal charges in MgTiH2N are Mg +2, Ti +3, H -1 and N -3.

Values are for ordering S1 (Cc) alone. It stands for 100% of this polymorph's weight at 300 K, which includes any orderings that have no DFT of their own.



### Set-up

The cell has 60 atoms, and these vectors in Å, which fix the axes x, y and z and all fractional coordinates: a₁ = (4.5297, -2.6155, -0.0002); a₂ = (4.5297, 2.6155, -0.0002); a₃ = (-3.0184, 0.0000, 22.4602). The ground state is that of r²SCAN+rVV10 in VASP, at 600 eV on a 7×7×2 mesh, with 252 valence electrons.

```
       N       E                     dE             d eps       ncg     rms          rms(c)
DAV:   1    -0.473549517058E+03   -0.47355E+03   -0.96850E+00 19864   0.213E+01    0.511E+00
DAV:   2    -0.473590077626E+03   -0.40561E-01   -0.27589E+00 19976   0.235E+01    0.605E+00
DAV:   3    -0.472902732783E+03    0.68734E+00   -0.14241E+00 20312   0.130E+01    0.139E+00
DAV:   4    -0.472899776030E+03    0.29568E-02   -0.15914E-01 21024   0.366E+00    0.781E-01
DAV:   5    -0.472901427700E+03   -0.16517E-02   -0.59088E-02 21304   0.218E+00    0.565E-01
DAV:   6    -0.472897944575E+03    0.34831E-02   -0.19836E-02 21432   0.131E+00    0.154E-01
DAV:   7    -0.472898391792E+03   -0.44722E-03   -0.56384E-03 20768   0.550E-01    0.104E-01
DAV:   8    -0.472898409579E+03   -0.17788E-04   -0.11957E-03 20968   0.340E-01    0.620E-02
DAV:   9    -0.472898435586E+03   -0.26006E-04   -0.37377E-04 19344   0.158E-01    0.250E-02
DAV:  10    -0.472898430504E+03    0.50814E-05   -0.65587E-05 11560   0.850E-02
   1 F= -.47289843E+03 E0= -.47288503E+03  d E =-.267918E-01
```

Its density was then held while many empty bands were found on other meshes. ε₂ is the sum of the squared dipoles of all the vertical transitions at each energy, broadened by Gaussians of 0.2 eV, and ε₁ follows from it by the Kramers–Kronig relation. This treats electrons and holes as independent, so it has no excitons, no local fields and no transitions that need a phonon. These are the optical run's main settings.

```
ENCUT = 600
NBANDS = 284
ISMEAR = 0
SIGMA = 0.2
METAGGA = R2SCAN
LUSE_VDW = True
BPARAM = 11.95
CPARAM = 0.0093
ICHARG = 11
LOPTICS = True
OMEGAMAX = 120
NEDOS = 12001
CSHIFT = 0.01
```

### Convergence

Bands cross the Fermi level, so there is no gap, and the free electrons screen light with a plasma energy ωp, which their velocities at the Fermi level set. The run has no spin. Magnetic order or a larger cell, which it doesn't allow, could open a gap. A run is complete up to its top band's lowest level, measured from the Fermi level, and VASP rounds the number of bands up to suit its processors.

On the 7×7×2 mesh VASP gives this tensor of ωp², in eV²:

```
 plasma frequency squared (from intraband transitions)
       0.565       0.000       0.000
       0.000       0.566       0.000
       0.000       0.000       0.021
```

On the 8×8×2 mesh VASP gives this tensor of ωp², in eV²:

```
 plasma frequency squared (from intraband transitions)
       0.604       0.000       0.000
       0.000       0.603       0.000
       0.000       0.000       0.023
```

On the 9×9×2 mesh VASP gives this tensor of ωp², in eV²:

```
 plasma frequency squared (from intraband transitions)
       0.656       0.000       0.000
       0.000       0.655       0.000
       0.000       0.000       0.022
```

| Mesh | Distinct points | Bands | Complete to (eV) | ωp² along x (eV²) | Along y | Along z |
| --- | --- | --- | --- | --- | --- | --- |
| 7×7×2 | 32 | 288 | 17.43 | 0.56 | 0.57 | 0.02 |
| 8×8×2 | 42 | 288 | 17.46 | 0.60 | 0.60 | 0.02 |
| 9×9×2 | 50 | 288 | 17.45 | 0.66 | 0.66 | 0.02 |

A metal's sums are rough, so the meshes are averaged. The free electrons add −ωp² / (ω (ω + iγ)) to the tensor, with an assumed damping γ of 0.1 eV. VASP's mean ωp² is 0.413 eV², whose root is 0.64 eV. That is rough, and its filling is smeared by 0.2 eV. The calculation of the carriers, which interpolates the bands to a far denser mesh, gave principal plasma energies of 0.070, 0.466 and 0.468 eV. Those are used from here on, along their own axes: 0.070 eV along (0.00, 0.00, 1.00), 0.466 eV along (1.00, 0.00, 0.00) and 0.468 eV along (0.00, 1.00, 0.00).

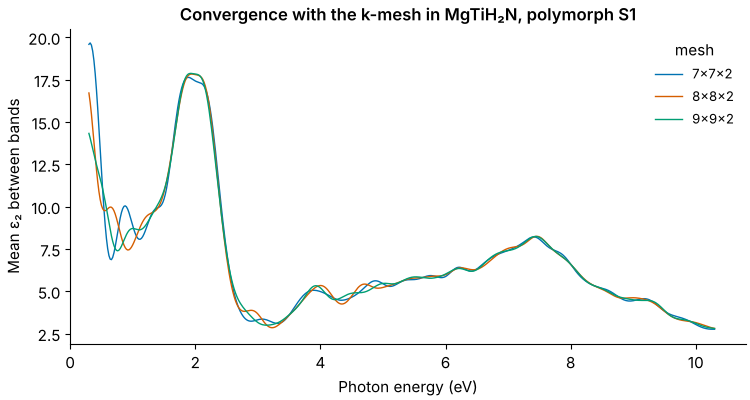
The mean ε₂ of transitions between bands on each k-mesh, as calculated, with no shift and no further smoothing.

### The spectrum

 These are rows of VASP's imaginary part, every 0.1 eV and then every 0.5, on the 9×9×2 mesh, which has only the transitions between bands.

```
  frequency dependent IMAGINARY DIELECTRIC FUNCTION (independent particle, no local field effects) density-density
     E(ev)      X         Y         Z
    0.100000   13.707838   13.552581    0.092707
    0.200000   21.199983   20.989017    0.140212
    0.300000   21.516289   21.322641    0.149242
    0.400000   19.165994   19.007385    0.161432
    0.500000   17.001526   16.913258    0.189708
    0.600000   14.108636   14.084074    0.211386
    0.700000   11.456336   11.402473    0.228242
    0.800000   11.186812   11.080694    0.300540
    0.900000   12.286439   12.243627    0.513993
    1.000000   12.560513   12.652142    0.912865
    1.100000   12.115142   12.264451    1.494322
    1.200000   12.089484   12.201475    2.297559
    1.300000   12.467025   12.539746    3.391914
    1.400000   12.781788   12.853725    4.692703
    1.500000   13.359835   13.428701    6.070190
    1.600000   14.848672   14.916745    7.824795
    1.700000   17.259610   17.332575   10.298507
    1.800000   19.207950   19.197949   12.953856
    1.900000   19.233469   19.039515   15.292266
    2.000000   18.039858   17.736339   17.722185
    2.100000   16.594588   16.391731   19.806445
    2.200000   14.246380   14.249752   20.059022
    2.300000   10.974211   11.095776   17.974047
    2.400000    7.997920    8.115877   14.081350
    2.500000    6.072170    6.141941    9.580167
    2.600000    5.077118    5.103395    6.036243
    2.700000    4.576183    4.578506    4.098657
    2.800000    4.235099    4.229090    3.204502
    2.900000    3.904879    3.894976    2.646773
    3.000000    3.621602    3.611154    2.232175
    3.100000    3.512385    3.507812    1.995407
    3.200000    3.561855    3.565504    1.911127
    3.300000    3.689324    3.696710    1.940835
    3.400000    3.939693    3.946197    2.049568
    3.500000    4.327337    4.332667    2.157858
    3.600000    4.792099    4.793153    2.251918
    3.700000    5.383850    5.373641    2.441065
    3.800000    6.074787    6.061393    2.728147
    3.900000    6.489161    6.492232    2.951664
    4.000000    6.267095    6.286567    3.054125
    4.100000    5.615924    5.634804    3.145121
    4.200000    5.080116    5.088763    3.401646
    4.300000    4.843646    4.844049    3.995581
    4.400000    4.714910    4.714970    4.826895
    4.500000    4.590624    4.594195    5.469845
    4.600000    4.546764    4.550979    5.636062
    4.700000    4.675664    4.677062    5.493102
    4.800000    4.969880    4.971699    5.382187
    4.900000    5.297570    5.308040    5.397440
    5.000000    5.470882    5.486830    5.434445
    5.100000    5.408943    5.415496    5.518923
    5.200000    5.282554    5.275247    5.796747
    5.300000    5.295886    5.286042    6.195383
    5.400000    5.406825    5.402701    6.485538
    5.500000    5.456558    5.455952    6.630443
    5.600000    5.407000    5.406858    6.673825
    5.700000    5.372603    5.372233    6.585253
    5.800000    5.459865    5.463120    6.414307
    5.900000    5.654610    5.664780    6.265216
    6.000000    5.914333    5.922880    6.207204
    6.100000    6.191537    6.193009    6.270962
    6.200000    6.325347    6.330743    6.377678
    6.300000    6.192028    6.206890    6.457182
    6.400000    5.933517    5.944184    6.673302
    6.500000    5.788852    5.783353    7.252489
    6.600000    5.819771    5.806186    8.108945
    6.700000    5.933023    5.925844    8.918348
    6.800000    6.030395    6.032092    9.487569
    6.900000    6.082376    6.090837    9.810874
    7.000000    6.148436    6.160658    9.897415
    7.100000    6.324903    6.330421    9.825509
    7.200000    6.650390    6.643234    9.789687
    7.300000    7.070187    7.058306    9.832690
    7.400000    7.437203    7.432492    9.766048
    7.500000    7.572374    7.573894    9.407204
    7.600000    7.454102    7.453017    8.771468
    7.700000    7.260887    7.257694    8.049831
    7.800000    7.143996    7.141933    7.365696
    7.900000    7.071021    7.073591    6.674164
    8.000000    6.907161    6.922380    5.963074
    8.100000    6.578021    6.604128    5.343083
    8.200000    6.154612    6.174098    4.948252
    8.300000    5.763262    5.762169    4.858942
    8.400000    5.442807    5.424386    5.015100
    8.500000    5.153570    5.131787    5.190239
    8.600000    4.876734    4.869840    5.183603
    8.700000    4.670344    4.683395    4.992188
    8.800000    4.596605    4.609293    4.720025
    8.900000    4.611563    4.606661    4.453156
    9.000000    4.614989    4.600169    4.272365
    9.100000    4.581768    4.573883    4.228590
    9.200000    4.556394    4.559277    4.270931
    9.300000    4.493490    4.496663    4.275744
    9.400000    4.250819    4.248128    4.147491
    9.500000    3.838133    3.834522    3.909694
    9.600000    3.459970    3.460458    3.707296
    9.700000    3.244650    3.250706    3.656923
    9.800000    3.134493    3.144720    3.696464
    9.900000    3.032947    3.040589    3.656167
   10.000000    2.915451    2.914199    3.476484
   10.100000    2.810071    2.799923    3.257130
   10.200000    2.742042    2.729988    3.094854
   10.300000    2.706560    2.703700    2.986823
   10.500000    2.664349    2.676770    2.815034
   11.000000    2.138898    2.144508    2.172284
   11.500000    1.656178    1.649071    1.861587
   12.000000    1.811559    1.812130    1.512102
   12.500000    1.690526    1.686176    1.704543
   13.000000    1.736591    1.732600    1.183444
   13.500000    1.798487    1.797376    1.019821
   14.000000    1.291330    1.299741    0.926186
   14.500000    1.487455    1.474254    0.928867
   15.000000    1.146633    1.143116    0.864974
   15.500000    1.142155    1.136279    0.906572
   16.000000    1.184824    1.185745    1.094869
   16.500000    1.029504    1.024914    1.046991
   17.000000    0.925055    0.926180    1.038548
```

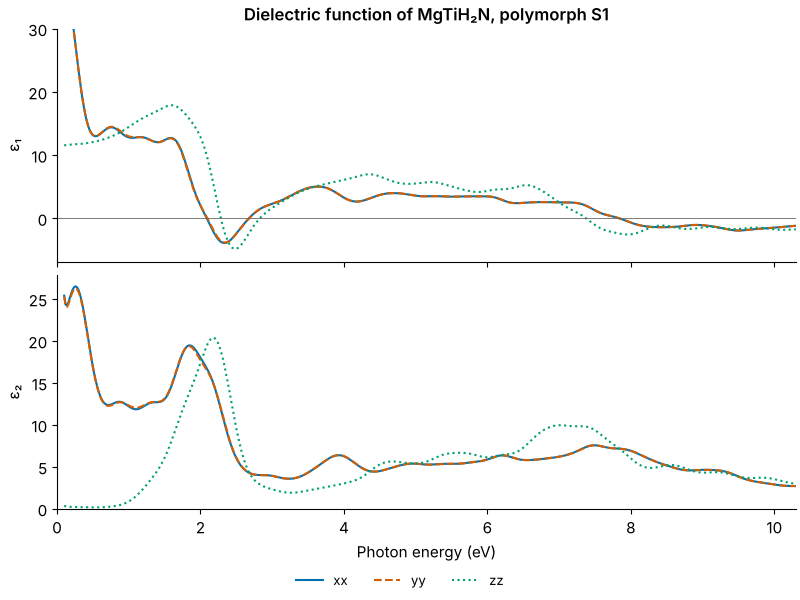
The real (top) and imaginary (bottom) diagonal parts of the dielectric tensor from independent transitions in r²SCAN+rVV10, with the free electrons' term. It is drawn from 0.1 eV, with the scales cut.

The table gives the tensor that results, in the axes above, each value as a mean over 0.02 eV. The complex index is n + ik = √ε, the absorption coefficient is α = 4πk/λ, and the reflectance face on is |(√ε − 1)/(√ε + 1)|². In the table n, k and α are those of the mean of the tensor's diagonal, and R is the mean over its three principal polarisations.

| Energy (eV) | ε₁ xx | ε₁ yy | ε₁ zz | ε₂ xx | ε₂ yy | ε₂ zz | n | k | α (1/µm) | R (%) |
| --- | --- | --- | --- | --- | --- | --- | --- | --- | --- | --- |
| 0.2 | 32.69 | 32.53 | 11.67 | 25.70 | 25.45 | 0.22 | 5.313 | 1.611 | 3.27 | 46.9 |
| 0.3 | 23.44 | 23.44 | 11.75 | 26.06 | 25.84 | 0.20 | 4.779 | 1.817 | 5.52 | 45.9 |
| 0.4 | 16.10 | 16.17 | 11.87 | 22.12 | 21.99 | 0.18 | 4.217 | 1.751 | 7.10 | 43.7 |
| 0.5 | 13.15 | 13.21 | 12.06 | 16.93 | 16.86 | 0.16 | 3.866 | 1.463 | 7.42 | 40.8 |
| 0.6 | 13.32 | 13.36 | 12.33 | 13.48 | 13.40 | 0.17 | 3.797 | 1.187 | 7.22 | 38.7 |
| 0.7 | 14.21 | 14.26 | 12.69 | 12.37 | 12.27 | 0.22 | 3.857 | 1.074 | 7.62 | 38.4 |
| 0.8 | 14.29 | 14.41 | 13.15 | 12.60 | 12.49 | 0.31 | 3.890 | 1.088 | 8.82 | 38.8 |
| 0.9 | 13.47 | 13.66 | 13.74 | 12.70 | 12.68 | 0.50 | 3.857 | 1.118 | 10.20 | 39.0 |
| 1.0 | 12.80 | 12.98 | 14.45 | 12.20 | 12.30 | 0.87 | 3.825 | 1.105 | 11.20 | 38.8 |
| 1.1 | 12.79 | 12.84 | 15.20 | 11.85 | 12.02 | 1.49 | 3.849 | 1.098 | 12.24 | 38.9 |
| 1.2 | 12.82 | 12.78 | 15.87 | 12.15 | 12.27 | 2.36 | 3.891 | 1.147 | 13.95 | 39.4 |
| 1.3 | 12.41 | 12.36 | 16.44 | 12.60 | 12.65 | 3.39 | 3.903 | 1.223 | 16.12 | 39.9 |
| 1.4 | 12.04 | 12.03 | 17.00 | 12.69 | 12.73 | 4.54 | 3.914 | 1.276 | 18.11 | 40.3 |
| 1.5 | 12.38 | 12.36 | 17.59 | 13.06 | 13.13 | 6.07 | 3.990 | 1.347 | 20.48 | 41.1 |
| 1.6 | 12.70 | 12.64 | 17.89 | 14.72 | 14.82 | 8.17 | 4.095 | 1.535 | 24.89 | 42.8 |
| 1.7 | 11.55 | 11.41 | 17.46 | 17.33 | 17.41 | 10.59 | 4.106 | 1.840 | 31.71 | 44.8 |
| 1.8 | 8.51 | 8.29 | 16.35 | 19.22 | 19.21 | 12.88 | 3.963 | 2.158 | 39.37 | 46.6 |
| 1.9 | 4.87 | 4.68 | 14.88 | 19.24 | 19.03 | 15.00 | 3.720 | 2.387 | 45.97 | 47.9 |
| 2.0 | 2.02 | 2.03 | 12.86 | 18.00 | 17.70 | 17.36 | 3.478 | 2.543 | 51.54 | 48.8 |
| 2.1 | -0.29 | -0.08 | 9.40 | 16.53 | 16.34 | 19.63 | 3.223 | 2.715 | 57.79 | 50.0 |
| 2.2 | -2.51 | -2.27 | 4.37 | 14.41 | 14.42 | 20.31 | 2.850 | 2.874 | 64.08 | 51.6 |
| 2.3 | -3.82 | -3.69 | -0.72 | 11.33 | 11.45 | 18.29 | 2.368 | 2.890 | 67.36 | 52.6 |
| 2.4 | -3.60 | -3.58 | -4.02 | 8.24 | 8.35 | 14.15 | 1.893 | 2.705 | 65.81 | 51.8 |
| 2.5 | -2.40 | -2.43 | -4.80 | 6.03 | 6.09 | 9.56 | 1.533 | 2.358 | 59.74 | 48.1 |
| 2.6 | -0.97 | -1.01 | -3.69 | 4.77 | 4.80 | 6.03 | 1.350 | 1.926 | 50.76 | 40.9 |
| 2.7 | 0.29 | 0.27 | -1.91 | 4.19 | 4.20 | 4.00 | 1.361 | 1.518 | 41.53 | 31.8 |
| 2.8 | 1.26 | 1.25 | -0.36 | 4.02 | 4.01 | 3.05 | 1.497 | 1.234 | 35.02 | 24.0 |
| 2.9 | 1.89 | 1.88 | 0.80 | 4.00 | 3.99 | 2.59 | 1.638 | 1.077 | 31.67 | 19.5 |
| 3.0 | 2.29 | 2.29 | 1.66 | 3.92 | 3.91 | 2.31 | 1.739 | 0.971 | 29.53 | 17.4 |
| 3.1 | 2.71 | 2.71 | 2.38 | 3.73 | 3.72 | 2.08 | 1.831 | 0.868 | 27.26 | 16.3 |
| 3.2 | 3.24 | 3.25 | 3.06 | 3.58 | 3.58 | 1.93 | 1.947 | 0.779 | 25.27 | 16.2 |
| 3.3 | 3.83 | 3.84 | 3.71 | 3.62 | 3.62 | 1.91 | 2.081 | 0.732 | 24.50 | 17.1 |
| 3.4 | 4.39 | 4.40 | 4.26 | 3.86 | 3.87 | 2.01 | 2.211 | 0.735 | 25.32 | 18.6 |
| 3.5 | 4.80 | 4.80 | 4.68 | 4.30 | 4.31 | 2.17 | 2.316 | 0.776 | 27.52 | 20.2 |
| 3.6 | 5.01 | 5.00 | 5.03 | 4.86 | 4.86 | 2.33 | 2.391 | 0.840 | 30.65 | 21.8 |
| 3.7 | 4.97 | 4.97 | 5.32 | 5.47 | 5.47 | 2.50 | 2.436 | 0.919 | 34.47 | 23.2 |
| 3.8 | 4.63 | 4.63 | 5.58 | 6.04 | 6.03 | 2.66 | 2.441 | 1.006 | 38.75 | 24.5 |
| 3.9 | 3.98 | 4.01 | 5.83 | 6.36 | 6.36 | 2.83 | 2.402 | 1.078 | 42.63 | 25.3 |
| 4.0 | 3.27 | 3.29 | 6.09 | 6.25 | 6.27 | 3.01 | 2.333 | 1.109 | 44.96 | 25.6 |
| 4.1 | 2.77 | 2.77 | 6.36 | 5.76 | 5.78 | 3.23 | 2.268 | 1.085 | 45.11 | 25.1 |
| 4.2 | 2.67 | 2.66 | 6.67 | 5.13 | 5.14 | 3.54 | 2.247 | 1.025 | 43.62 | 24.1 |
| 4.3 | 2.92 | 2.91 | 6.93 | 4.64 | 4.64 | 4.05 | 2.281 | 0.974 | 42.46 | 23.2 |
| 4.4 | 3.33 | 3.33 | 6.93 | 4.43 | 4.43 | 4.71 | 2.338 | 0.968 | 43.15 | 23.0 |
| 4.5 | 3.70 | 3.70 | 6.63 | 4.49 | 4.49 | 5.27 | 2.382 | 0.997 | 45.49 | 23.5 |
| 4.6 | 3.93 | 3.93 | 6.18 | 4.71 | 4.71 | 5.58 | 2.401 | 1.041 | 48.53 | 24.1 |
| 4.7 | 3.99 | 4.00 | 5.77 | 4.97 | 4.98 | 5.63 | 2.400 | 1.082 | 51.54 | 24.6 |
| 4.8 | 3.93 | 3.93 | 5.52 | 5.20 | 5.21 | 5.54 | 2.387 | 1.113 | 54.14 | 25.0 |
| 4.9 | 3.77 | 3.77 | 5.45 | 5.34 | 5.36 | 5.43 | 2.370 | 1.135 | 56.35 | 25.2 |
| 5.0 | 3.59 | 3.58 | 5.51 | 5.36 | 5.38 | 5.39 | 2.352 | 1.143 | 57.95 | 25.2 |
| 5.1 | 3.49 | 3.48 | 5.65 | 5.29 | 5.29 | 5.49 | 2.347 | 1.141 | 58.99 | 25.2 |
| 5.2 | 3.51 | 3.50 | 5.75 | 5.26 | 5.25 | 5.78 | 2.361 | 1.150 | 60.59 | 25.3 |
| 5.3 | 3.51 | 3.51 | 5.65 | 5.31 | 5.29 | 6.17 | 2.370 | 1.179 | 63.36 | 25.7 |
| 5.4 | 3.46 | 3.47 | 5.37 | 5.35 | 5.34 | 6.48 | 2.360 | 1.212 | 66.35 | 26.0 |
| 5.5 | 3.43 | 3.44 | 5.03 | 5.35 | 5.35 | 6.62 | 2.342 | 1.233 | 68.71 | 26.1 |
| 5.6 | 3.45 | 3.45 | 4.72 | 5.36 | 5.37 | 6.66 | 2.329 | 1.245 | 70.64 | 26.2 |
| 5.7 | 3.49 | 3.48 | 4.44 | 5.44 | 5.45 | 6.62 | 2.321 | 1.258 | 72.67 | 26.3 |
| 5.8 | 3.48 | 3.48 | 4.22 | 5.55 | 5.55 | 6.47 | 2.310 | 1.269 | 74.59 | 26.4 |
| 5.9 | 3.47 | 3.48 | 4.17 | 5.67 | 5.67 | 6.25 | 2.306 | 1.270 | 75.97 | 26.5 |
| 6.0 | 3.47 | 3.48 | 4.34 | 5.87 | 5.87 | 6.13 | 2.325 | 1.281 | 77.90 | 26.8 |
| 6.1 | 3.32 | 3.32 | 4.53 | 6.17 | 6.18 | 6.24 | 2.340 | 1.324 | 81.83 | 27.6 |
| 6.2 | 2.93 | 2.93 | 4.59 | 6.35 | 6.36 | 6.40 | 2.318 | 1.374 | 86.37 | 28.3 |
| 6.3 | 2.54 | 2.54 | 4.68 | 6.23 | 6.24 | 6.50 | 2.277 | 1.389 | 88.69 | 28.4 |
| 6.4 | 2.40 | 2.39 | 4.95 | 5.97 | 5.97 | 6.72 | 2.265 | 1.373 | 89.06 | 28.1 |
| 6.5 | 2.45 | 2.44 | 5.21 | 5.81 | 5.81 | 7.27 | 2.292 | 1.373 | 90.48 | 28.2 |
| 6.6 | 2.53 | 2.53 | 5.18 | 5.81 | 5.80 | 8.07 | 2.324 | 1.411 | 94.36 | 28.7 |
| 6.7 | 2.56 | 2.57 | 4.76 | 5.87 | 5.86 | 8.86 | 2.336 | 1.469 | 99.76 | 29.5 |
| 6.8 | 2.57 | 2.57 | 4.09 | 5.96 | 5.97 | 9.45 | 2.328 | 1.530 | 105.48 | 30.2 |
| 6.9 | 2.55 | 2.55 | 3.31 | 6.07 | 6.07 | 9.81 | 2.307 | 1.586 | 110.93 | 30.9 |
| 7.0 | 2.54 | 2.54 | 2.50 | 6.20 | 6.20 | 9.95 | 2.280 | 1.634 | 115.91 | 31.6 |
| 7.1 | 2.54 | 2.53 | 1.79 | 6.39 | 6.39 | 9.90 | 2.256 | 1.675 | 120.56 | 32.3 |
| 7.2 | 2.49 | 2.47 | 1.21 | 6.67 | 6.67 | 9.82 | 2.241 | 1.723 | 125.71 | 33.1 |
| 7.3 | 2.30 | 2.30 | 0.60 | 7.06 | 7.05 | 9.83 | 2.225 | 1.793 | 132.69 | 34.4 |
| 7.4 | 1.87 | 1.87 | -0.20 | 7.43 | 7.43 | 9.75 | 2.176 | 1.885 | 141.36 | 36.0 |
| 7.5 | 1.26 | 1.27 | -1.05 | 7.56 | 7.55 | 9.36 | 2.082 | 1.959 | 148.95 | 37.5 |
| 7.6 | 0.75 | 0.75 | -1.69 | 7.42 | 7.42 | 8.70 | 1.973 | 1.989 | 153.19 | 38.3 |
| 7.7 | 0.43 | 0.43 | -2.06 | 7.25 | 7.25 | 8.02 | 1.886 | 1.989 | 155.26 | 38.7 |
| 7.8 | 0.14 | 0.15 | -2.32 | 7.18 | 7.17 | 7.40 | 1.817 | 1.995 | 157.70 | 39.3 |
| 7.9 | -0.24 | -0.23 | -2.52 | 7.10 | 7.10 | 6.74 | 1.740 | 2.006 | 160.63 | 40.0 |
| 8.0 | -0.67 | -0.66 | -2.53 | 6.89 | 6.91 | 5.99 | 1.649 | 2.001 | 162.28 | 40.7 |
| 8.1 | -1.03 | -1.03 | -2.26 | 6.55 | 6.57 | 5.34 | 1.562 | 1.970 | 161.70 | 40.6 |
| 8.2 | -1.25 | -1.27 | -1.81 | 6.15 | 6.17 | 4.94 | 1.498 | 1.920 | 159.59 | 39.9 |
| 8.3 | -1.36 | -1.38 | -1.38 | 5.77 | 5.78 | 4.86 | 1.461 | 1.873 | 157.54 | 38.9 |
| 8.4 | -1.39 | -1.41 | -1.15 | 5.44 | 5.43 | 4.99 | 1.438 | 1.840 | 156.63 | 38.3 |
| 8.5 | -1.39 | -1.40 | -1.17 | 5.16 | 5.14 | 5.16 | 1.414 | 1.822 | 157.00 | 38.2 |
| 8.6 | -1.36 | -1.35 | -1.39 | 4.89 | 4.88 | 5.19 | 1.379 | 1.808 | 157.57 | 38.2 |
| 8.7 | -1.26 | -1.24 | -1.61 | 4.67 | 4.68 | 5.00 | 1.342 | 1.781 | 157.01 | 38.0 |
| 8.8 | -1.11 | -1.11 | -1.69 | 4.56 | 4.58 | 4.69 | 1.321 | 1.745 | 155.65 | 37.3 |
| 8.9 | -1.03 | -1.05 | -1.59 | 4.59 | 4.59 | 4.42 | 1.317 | 1.720 | 155.16 | 36.8 |
| 9.0 | -1.08 | -1.09 | -1.43 | 4.64 | 4.62 | 4.30 | 1.318 | 1.715 | 156.40 | 36.6 |
| 9.1 | -1.22 | -1.21 | -1.36 | 4.63 | 4.62 | 4.32 | 1.311 | 1.726 | 159.17 | 37.0 |
| 9.2 | -1.39 | -1.38 | -1.43 | 4.58 | 4.58 | 4.35 | 1.288 | 1.749 | 163.11 | 37.9 |
| 9.3 | -1.62 | -1.62 | -1.58 | 4.46 | 4.46 | 4.27 | 1.240 | 1.773 | 167.15 | 39.2 |
| 9.4 | -1.84 | -1.84 | -1.69 | 4.19 | 4.19 | 4.07 | 1.169 | 1.776 | 169.22 | 40.5 |
| 9.5 | -1.92 | -1.92 | -1.67 | 3.84 | 3.83 | 3.83 | 1.098 | 1.745 | 168.03 | 41.0 |
| 9.6 | -1.86 | -1.85 | -1.56 | 3.51 | 3.51 | 3.68 | 1.053 | 1.694 | 164.81 | 40.6 |
| 9.7 | -1.74 | -1.74 | -1.47 | 3.29 | 3.30 | 3.66 | 1.036 | 1.649 | 162.16 | 39.7 |
| 9.8 | -1.64 | -1.64 | -1.49 | 3.14 | 3.15 | 3.69 | 1.025 | 1.624 | 161.33 | 39.3 |
| 9.9 | -1.56 | -1.56 | -1.62 | 3.01 | 3.02 | 3.67 | 1.004 | 1.609 | 161.45 | 39.3 |
| 10.0 | -1.48 | -1.48 | -1.75 | 2.88 | 2.88 | 3.52 | 0.975 | 1.588 | 160.95 | 39.3 |
| 10.1 | -1.37 | -1.38 | -1.81 | 2.77 | 2.77 | 3.31 | 0.948 | 1.556 | 159.26 | 38.9 |
| 10.2 | -1.26 | -1.26 | -1.79 | 2.71 | 2.71 | 3.11 | 0.935 | 1.520 | 157.18 | 38.1 |
| 10.5 | -1.16 | -1.17 | -1.64 | 2.69 | 2.70 | 2.79 | 0.923 | 1.475 | 156.99 | 37.1 |
| 11.0 | -1.35 | -1.34 | -1.44 | 2.13 | 2.13 | 2.14 | 0.762 | 1.399 | 156.02 | 39.8 |
| 11.5 | -0.69 | -0.69 | -1.28 | 1.68 | 1.67 | 1.89 | 0.732 | 1.192 | 138.97 | 33.5 |
| 12.0 | -0.56 | -0.56 | -0.84 | 1.82 | 1.83 | 1.56 | 0.775 | 1.121 | 136.36 | 29.9 |
| 12.5 | -0.34 | -0.33 | -1.11 | 1.69 | 1.69 | 1.69 | 0.774 | 1.092 | 138.38 | 28.8 |
| 13.0 | -0.29 | -0.31 | -0.89 | 1.72 | 1.72 | 1.17 | 0.748 | 1.027 | 135.31 | 28.8 |
| 13.5 | -0.36 | -0.37 | -0.49 | 1.82 | 1.81 | 1.00 | 0.771 | 1.000 | 136.88 | 26.7 |
| 14.0 | -0.54 | -0.54 | -0.37 | 1.28 | 1.29 | 0.94 | 0.626 | 0.934 | 132.60 | 28.9 |
| 14.5 | -0.23 | -0.22 | -0.21 | 1.51 | 1.50 | 0.94 | 0.746 | 0.883 | 129.76 | 22.4 |
| 15.0 | -0.41 | -0.42 | -0.03 | 1.15 | 1.15 | 0.84 | 0.633 | 0.829 | 126.05 | 24.2 |
| 15.5 | -0.06 | -0.05 | 0.17 | 1.14 | 1.14 | 0.91 | 0.737 | 0.723 | 113.54 | 16.6 |
| 16.0 | -0.28 | -0.28 | 0.04 | 1.16 | 1.16 | 1.08 | 0.698 | 0.811 | 131.51 | 21.2 |
| 16.5 | -0.23 | -0.23 | 0.15 | 1.05 | 1.05 | 1.05 | 0.691 | 0.761 | 127.25 | 19.9 |
| 17.0 | -0.08 | -0.08 | 0.09 | 0.94 | 0.94 | 1.06 | 0.692 | 0.707 | 121.86 | 17.9 |

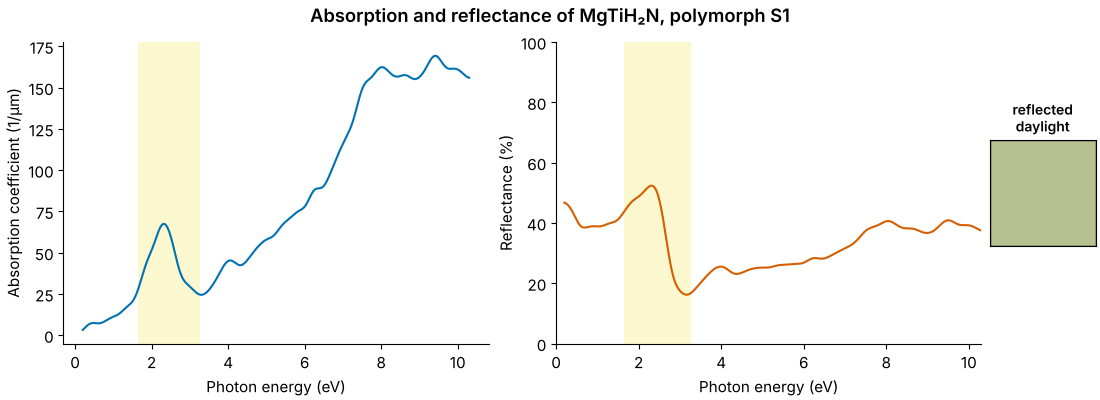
The absorption coefficient of the mean permittivity (left), and the reflectance face on as a mean over polarisations, smoothed by 0.05 eV (middle). Yellow marks the visible range. The square is the colour of reflected daylight.

Reflected daylight has the CIELAB coordinates L* 76, a* -12, b* 24, which is yellow-green.

These are the most prominent peaks of the mean ε₂ between bands below 10 eV, after smoothing by 0.1 eV.

| Energy (eV) | ε₂ |
| --- | --- |
| 1.98 | 17.55 |
| 7.42 | 8.09 |

### Energy loss and films

A fast electron loses energy in proportion to −Im(1/ε), which peaks at a plasmon, where ε₁ passes through zero. A peak at which ε₁ stays far from zero comes from transitions between bands, and the main plasmon can lie above the range shown. Local fields, which are left out, move such peaks. The curve is highest near the end of its range, and isn't reliable there, since local fields can damp such a rise strongly and the calculated bands are running out.

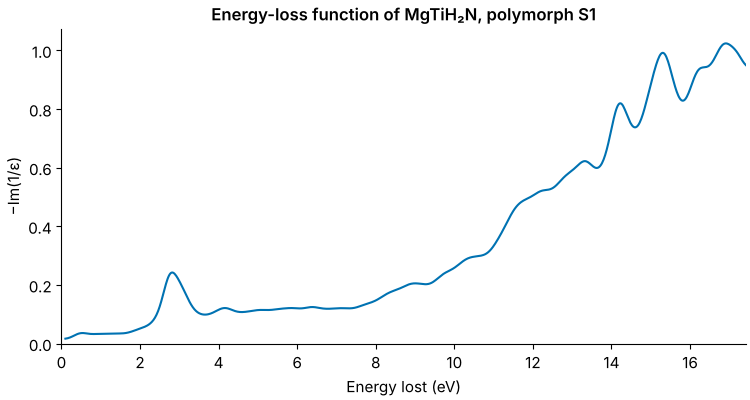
The loss function of the mean permittivity, as fast electrons would see it at small angles, smoothed by 0.1 eV.

| Peak (eV) | −Im(1/ε) | ε₁ there | ε₂ there |
| --- | --- | --- | --- |
| 2.82 | 0.24 | 0.91 | 3.65 |
| 15.30 | 0.99 | -0.10 | 0.98 |

A free-standing film of thickness d passes the share |(1 − r²) e^(iδ) / (1 − r² e^(2iδ))|² of the light, with r = (√ε − 1)/(√ε + 1) and δ = 2π √ε d/λ. The table gives it in %, for the mean permittivity.

| Wavelength (nm) | 5 nm | 20 nm | 50 nm |
| --- | --- | --- | --- |
| 193 | 43.9 | 11.1 | 0.8 |
| 248 | 54.8 | 18.8 | 3.9 |
| 355 | 73.3 | 35.6 | 18.1 |
| 405 | 78.7 | 44.1 | 20.0 |
| 486 | 69.1 | 27.7 | 5.8 |
| 589 | 46.5 | 12.2 | 2.4 |
| 656 | 48.6 | 13.7 | 3.9 |
| 1064 | 76.4 | 36.3 | 15.6 |
| 1550 | 83.6 | 48.8 | 22.2 |
| 2500 | 86.6 | 57.5 | 29.8 |

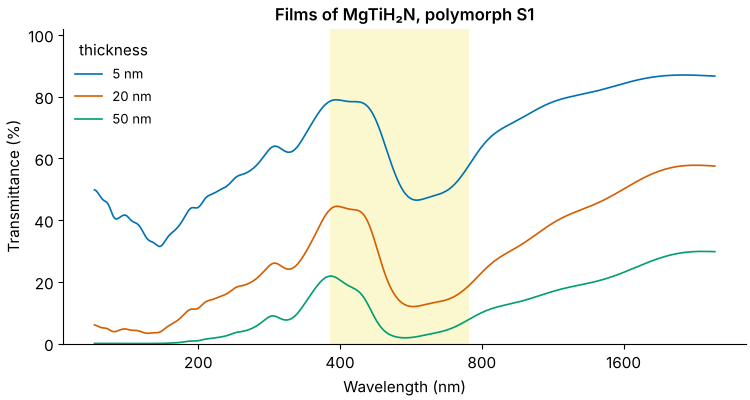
The transmittance of free-standing films of fine grains. Yellow marks the visible range.

### Error bars

Each value was found again on each mesh alone. Its error bar is their standard deviation. The meshes are close to each other, and all have the same count along a₃, so that covers only part of the sampling's error, and not the smearing, the functional or the assumed damping. Every mesh has the carriers' plasma energies, whose own error is left out.

|  | Value | 7×7×2 | 8×8×2 | 9×9×2 | ± |
| --- | --- | --- | --- | --- | --- |
| Reflectance at 193 nm (%) | 28.1 | 28.0 | 28.4 | 28.0 | 0.2 |
| Reflectance at 450 nm (%) | 27.1 | 27.3 | 25.9 | 28.5 | 1.3 |
| Reflectance at 589 nm (%) | 50.0 | 49.8 | 50.1 | 50.2 | 0.2 |
| Reflectance at 1550 nm (%) | 38.8 | 40.1 | 38.2 | 38.1 | 1.1 |

### Limits

n, k, α, the loss function and the films use the plain mean of ε, which is rough wherever ε₁ has unlike signs along the axes.

Further known sources of error: the limited number of empty bands.
